# Inelastic neutron scattering: Na3LiGa2Cu3Ag3I12, polymorph F1

The nominal charges in Na3LiGa2Cu3Ag3I12 are Na +1, Li +1, Ga +1, Cu +1, Ag +1 and I -1.

The phonons here are calculated in the learned interatomic potential that was used for the structure search.

A neutron that creates a phonon loses that phonon's energy, so the scattering at each momentum transfer Q maps the spectrum. For one mode of angular frequency ω and eigenvector e, the strength is |Σ b·exp(−Q·U·Q/2)·(Q·e)/√m|²·(n + 1)·ħ/(2ω). Σ runs over the primitive cell's N atoms, b is the natural element's coherent scattering length in pymatgen's table, U the atom's mean square displacement, m its mass and n the mode's occupation. The dynamical matrix is taken at Q with the atoms' positions in its phases, so e already holds the phase factor through which the atoms interfere. S(Q, E) is the sum of the strengths in an energy bin, averaged over the directions of Q, and divided by N and by the bin's width. Modes under 0.1 THz are left out.

Polymorph F1's values are those of ordering F1-1432 (P1, 48 atoms) alone. It stands for 99% of the weight at 300 K, which is its own and that of any other orderings that weren't calculated and are assigned to it. It is periodic, so disorder among the sites isn't included.

## Polymorph F1

The phonons are the learned potential's, from a supercell of 1152 atoms. In each of 40 shells of Q, 0.25 1/Å thick, 100 vectors were drawn at random. The table gives S(Q, E) in thousandths of fm² per meV and atom, averaged over ranges of Q in 1/Å. Empty rows are skipped. Below the optical modes the scattering comes from few of the vectors, and is the least sure. Warming fills the low modes, but its thermal factor also weakens every one-phonon line, so the warm spectrum can lie under the cold one at high energies.

| Energy (meV) | 20 K, Q 0 to 2 | 20 K, Q 2 to 4 | 20 K, Q 4 to 6 | 20 K, Q 6 to 8 | 20 K, Q 8 to 10 | 300 K, Q 2 to 10 |
| --- | --- | --- | --- | --- | --- | --- |
| 0.0 to 1.0 | 2.3 | 17.5 | 25.3 | 93.4 | 129.3 | 187.7 |
| 1.0 to 2.1 | 3.4 | 35.7 | 94.2 | 208.6 | 223.9 | 357.6 |
| 2.1 to 3.1 | 10.7 | 117.9 | 303.7 | 572.2 | 780.4 | 777.5 |
| 3.1 to 4.2 | 11.2 | 154.4 | 384.0 | 704.5 | 952.1 | 859.0 |
| 4.2 to 5.2 | 9.2 | 130.4 | 328.0 | 553.0 | 772.5 | 630.5 |
| 5.2 to 6.3 | 8.4 | 95.2 | 253.4 | 424.1 | 606.9 | 435.1 |
| 6.3 to 7.3 | 6.1 | 60.6 | 158.3 | 289.2 | 380.8 | 252.4 |
| 7.3 to 8.3 | 5.1 | 34.6 | 97.0 | 170.0 | 253.6 | 135.9 |
| 8.3 to 9.4 | 5.6 | 35.0 | 91.7 | 161.4 | 237.8 | 115.1 |
| 9.4 to 10.4 | 4.8 | 29.8 | 76.7 | 132.3 | 196.5 | 84.2 |
| 10.4 to 11.5 | 6.7 | 39.4 | 100.2 | 171.2 | 256.4 | 103.1 |
| 11.5 to 12.5 | 6.4 | 41.1 | 99.6 | 169.2 | 261.4 | 97.1 |
| 12.5 to 13.6 | 3.9 | 24.5 | 61.7 | 101.6 | 154.5 | 53.6 |
| 13.6 to 14.6 | 5.3 | 28.7 | 69.1 | 119.7 | 170.7 | 54.9 |
| 14.6 to 15.6 | 6.2 | 32.4 | 80.0 | 139.9 | 200.3 | 62.3 |
| 15.6 to 16.7 | 8.6 | 41.2 | 101.5 | 183.6 | 262.8 | 79.8 |
| 16.7 to 17.7 | 7.7 | 35.4 | 90.6 | 166.5 | 243.2 | 68.8 |
| 17.7 to 18.8 | 2.3 | 12.2 | 30.3 | 49.7 | 72.3 | 21.0 |
| 18.8 to 19.8 | 1.7 | 10.3 | 24.3 | 41.8 | 57.1 | 17.1 |
| 19.8 to 20.9 | 1.1 | 6.9 | 17.0 | 28.7 | 38.9 | 11.6 |
| 20.9 to 21.9 | 0.5 | 3.6 | 9.1 | 14.8 | 20.1 | 5.9 |
| 34.4 to 35.5 | 0.0 | 0.3 | 0.7 | 1.1 | 1.2 | 0.3 |
| 35.5 to 36.5 | 0.2 | 1.4 | 3.3 | 5.0 | 5.4 | 1.3 |
| 36.5 to 37.6 | 0.2 | 1.7 | 3.8 | 5.6 | 6.9 | 1.6 |
| 37.6 to 38.6 | 0.4 | 2.6 | 5.9 | 8.7 | 10.5 | 2.3 |
| 38.6 to 39.6 | 0.2 | 1.4 | 3.5 | 5.4 | 6.4 | 1.4 |
| 39.6 to 40.7 | 0.3 | 2.0 | 4.6 | 6.9 | 8.2 | 1.8 |

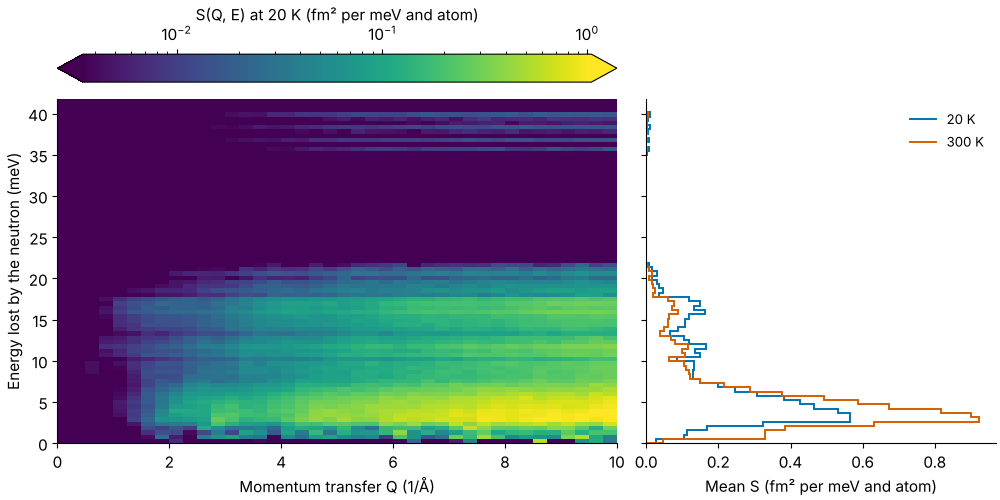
The coherent one-phonon scattering by a powder of F1 at 20 K (left, on a logarithmic scale), and its mean over Q from 2 to 10 1/Å at two temperatures (right). The speckle comes from sampling 100 vectors in each shell of Q.

These are the peaks of the mean spectrum at 20 K. A peak is a bin, 0.52 meV wide, that stands over three combined standard errors above the dip between it and any higher one. The search starts after the first bin that lies wholly above 0.1 THz, and at most the ten highest are listed.

| Energy (meV) | THz | S (fm² per meV and atom) | Standard error of S over ten batches of directions |
| --- | --- | --- | --- |
| 3.4 | 0.82 | 0.5649 | ±0.0046 |
| 10.7 | 2.59 | 0.1478 | ±0.0014 |
| 11.7 | 2.84 | 0.1664 | ±0.0018 |
| 15.9 | 3.85 | 0.1622 | ±0.0016 |
| 17.0 | 4.10 | 0.1491 | ±0.0018 |
| 18.5 | 4.48 | 0.0459 | ±0.0005 |
| 20.6 | 4.98 | 0.0302 | ±0.0010 |
| 36.8 | 8.89 | 0.0090 | ±0.0002 |
| 38.3 | 9.27 | 0.0096 | ±0.0002 |
| 39.9 | 9.65 | 0.0108 | ±0.0002 |

## Limits

As a test, six supercells were drawn from the harmonic phonons' own distribution of displacements, with zero-point motion. This is the rms force that the harmonic constants miss in them, as a share of the whole, at the first of 100, 300 and 600 K where it passes 40%. The test's supercell is smaller than the phonons', and has harmonic constants of its own. A large share need not shift an element's mean frequency much.

| T (K) | All atoms of F1 | I | Na | Ag | Cu | Ga | Li |
| --- | --- | --- | --- | --- | --- | --- | --- |
| 300 | 51% | 47% | 45% | 65% | 53% | 37% | 41% |

The bars cover the sampling alone. Incoherent scattering, absorption, scattering by several phonons and the modes' widths are left out, as is which Q and E an instrument can reach. In F1 51% of the rms force at 300 K isn't harmonic, so its values at that temperature and above are rough. No separate long-range electric term is added to the phonons, so the splitting of longitudinal from transverse optical modes is missing at Γ and rough near it.
